# The statistical mechanics of Al2ZnW3O13

The nominal charges in Al2ZnW3O13 are Al +3, Zn +2, W +6 and O -2. This works out the orderings within each of its polymorphs, which polymorph is lowest at each temperature, and whether it would split into other compounds. These energies come from a learned interatomic potential, not from DFT, and are for static structures at zero pressure. Heights are in meV per atom above the lowest state that the search found. A structure is given by its space group, its conventional cell in Å and degrees, and one atom of each site, with its Wyckoff position and fractional coordinates. Wave vectors and meshes refer to the primitive cell that was calculated, which isn't always the one printed. An atom's neighbours are those within 1.2 times the distance of its nearest, with each distance scaled by the two atoms' covalent radii, and any within the sum of those radii.

## Exchanges

The energy in eV to exchange two atoms and relax, from the cheapest to the dearest exchange tried:
In S1, in a cell of 57 atoms: Al with Zn, 0.24 to 0.63; Al with W, 1.91 to 4.57; Zn with W, 1.97 to 6.43.
In S2, in a cell of 38 atoms: Al with Zn, 0.16 to 0.66; Al with W, 1.86 to 3.05; Zn with W, 1.11 to 3.91.
In S3, in a cell of 38 atoms: Al with Zn, 0.10 to 0.49; Al with W, 1.61 to 4.64; Zn with W, 1.38 to 5.59.

## Framework F1

Framework F1 was taken from state S1. In its cell of 57 atoms, Al and Zn share sites, which gives 84 arrangements. With the shared sites taken as alike it has space group P1, and 3 symmetry operations map the cell on itself. Symmetry leaves 30 distinct ones, and all were relaxed.

At 300 K, kT = 0.02585 eV. For F1, the 10 largest terms g exp(−ΔE/kT), with ΔE in eV for the cell of 57 atoms above its lowest ordering, and g the number of arrangements that an ordering stands for:
1 × exp(−0.0000/0.02585) = 1
3 × exp(−0.2402/0.02585) = 0.0002767
3 × exp(−0.4345/0.02585) = 1.509e-07
3 × exp(−0.4543/0.02585) = 7.005e-08
3 × exp(−0.4743/0.02585) = 3.231e-08
3 × exp(−0.4881/0.02585) = 1.891e-08
3 × exp(−0.4962/0.02585) = 1.385e-08
3 × exp(−0.5189/0.02585) = 5.748e-09
3 × exp(−0.6288/0.02585) = 8.209e-11
3 × exp(−0.6558/0.02585) = 2.88e-11
The other 20 orderings add 2.801e-11.
Z = 1, so F = −kT ln Z = 0.0000 eV for the cell, or 0.00 meV/atom. The mean ΔE is 0.0001 eV, so S = ln Z + ⟨ΔE⟩/kT = 0.000 + 0.003 = 0.003 k for the cell, against ln 84 = 4.431 k for a random arrangement.

The lowest ordering of F1:
P1; a 4.980, b 4.988, c 9.111, α 79.0, β 89.9, γ 79.8
Al 0.302 0.428 0.729
Al 0.572 0.730 0.424
Zn 0.989 0.043 0.981
W 0.029 0.227 0.311
W 0.831 0.091 0.642
W 0.569 0.580 0.064
O 0.722 0.019 0.449
O 0.809 0.188 0.146
O 0.537 0.047 0.746
O 0.050 0.325 0.498
O 0.266 0.400 0.209
O 0.014 0.250 0.780
O 0.714 0.571 0.278
O 0.551 0.494 0.589
O 0.434 0.455 0.910
O 0.061 0.768 0.684
O 0.354 0.900 0.061
O 0.234 0.886 0.359
O 0.860 0.695 0.984
Al has 4 or 5 O at 1.74–2.02 Å; Zn has 4 O at 1.92–1.95 Å; W has 6 O at 1.74–2.25 Å.
Volume 11.50 Å³/atom. Energy 0.0 meV/atom.

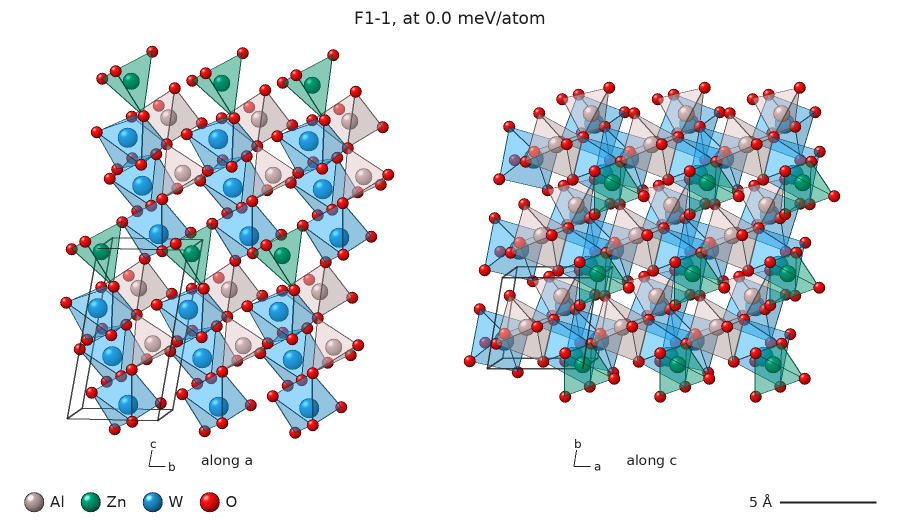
F1-1, at 0.0 meV/atom, seen along a (left) and along c (right), with its conventional cell outlined. Polyhedra are drawn round Al, Zn and W.

The special quasirandom structure of F1, relaxed:
P1; a 7.612, b 10.136, c 10.316, α 119.0, β 106.0, γ 94.9
Al 0.619 0.820 0.538
Al 0.677 0.339 0.329
Al 0.934 0.478 0.189
Al 0.284 0.144 0.856
Al 0.348 0.676 0.667
Al 0.494 0.249 0.674
Zn 0.815 0.906 0.335
Zn 0.022 0.017 0.006
Zn 0.154 0.579 0.999
W 0.285 0.963 0.283
W 0.535 0.543 0.188
W 0.593 0.977 0.036
W 0.621 0.625 0.947
W 0.884 0.215 0.861
W 0.933 0.647 0.706
W 0.943 0.290 0.606
W 0.211 0.876 0.517
W 0.259 0.314 0.377
O 0.433 0.633 0.071
O 0.451 0.739 0.869
O 0.409 0.573 0.311
O 0.415 0.908 0.430
O 0.435 0.965 0.181
O 0.422 0.802 0.607
O 0.716 0.849 0.117
O 0.698 0.763 0.375
O 0.747 0.706 0.612
O 0.755 0.017 0.699
O 0.725 0.162 0.216
O 0.775 0.110 0.461
O 0.099 0.633 0.607
O 0.748 0.295 0.737
O 0.786 0.410 0.532
O 0.774 0.256 0.000
O 0.752 0.573 0.091
O 0.766 0.629 0.843
O 0.748 0.469 0.274
O 0.041 0.515 0.781
O 0.035 0.439 0.039
O 0.083 0.374 0.280
O 0.077 0.681 0.361
O 0.069 0.820 0.885
O 0.120 0.783 0.138
O 0.429 0.297 0.282
O 0.099 0.971 0.413
O 0.129 0.086 0.227
O 0.116 0.933 0.668
O 0.075 0.244 0.753
O 0.098 0.295 0.507
O 0.096 0.151 0.939
O 0.396 0.194 0.474
O 0.386 0.116 0.708
O 0.409 0.035 0.941
O 0.421 0.345 0.023
O 0.394 0.497 0.558
O 0.459 0.435 0.796
O 0.747 0.960 0.934
Al has 4 to 6 O at 1.74–2.08 Å (uncounted ones from 2.16); Zn has 4 O at 1.88–2.00 Å; W has 6 O at 1.73–2.26 Å.
Volume 11.34 Å³/atom. Energy +15.2 meV/atom.

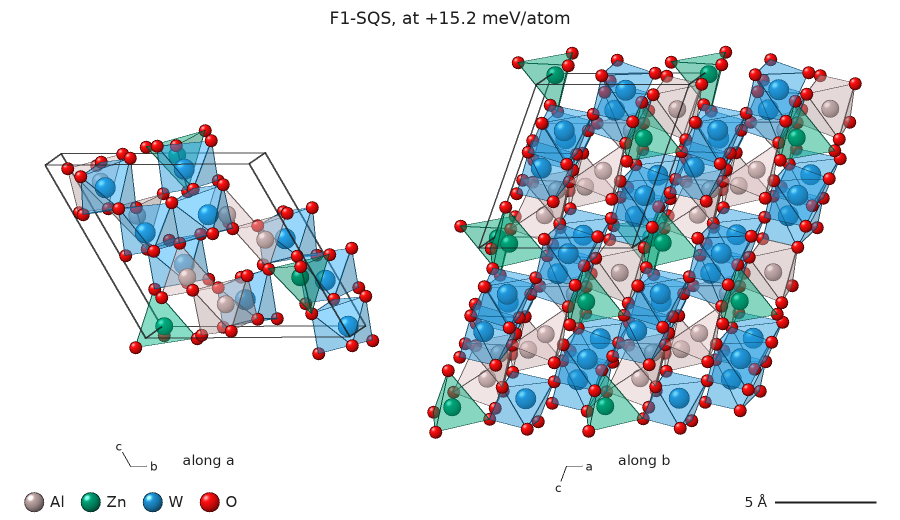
F1-SQS, at +15.2 meV/atom, seen along a (left) and along b (right), with its conventional cell outlined. Polyhedra are drawn round Al, Zn and W.

## Framework F2

Framework F2 was taken from state S2. In its cell of 38 atoms, Al and Zn share sites, which gives 15 arrangements. With the shared sites taken as alike it has space group P1, and 1 symmetry operations map the cell on itself. Symmetry leaves 15 distinct ones, and all were relaxed.

The lowest ordering of F2:
P1; a 7.275, b 7.396, c 9.361, α 81.3, β 81.2, γ 60.9
Al 0.270 0.890 0.014
Al 0.919 0.507 0.511
Al 0.825 0.172 0.017
Al 0.703 0.612 0.013
Zn 0.655 0.251 0.505
Zn 0.186 0.995 0.540
W 0.076 0.289 0.235
W 0.488 0.502 0.770
W 0.579 0.946 0.264
W 0.385 0.469 0.255
W 0.160 0.331 0.782
W 0.973 0.822 0.772
O 0.231 0.696 0.145
O 0.310 0.092 0.880
O 0.770 0.798 0.889
O 0.475 0.678 0.905
O 0.059 0.111 0.122
O 0.764 0.984 0.133
O 0.413 0.342 0.667
O 0.288 0.020 0.348
O 0.551 0.167 0.363
O 0.987 0.616 0.651
O 0.262 0.761 0.677
O 0.137 0.456 0.363
O 0.640 0.398 0.125
O 0.915 0.523 0.134
O 0.505 0.830 0.121
O 0.034 0.955 0.907
O 0.633 0.272 0.884
O 0.909 0.389 0.900
O 0.448 0.554 0.394
O 0.729 0.743 0.392
O 0.864 0.027 0.632
O 0.104 0.252 0.624
O 0.893 0.313 0.403
O 0.686 0.508 0.635
O 0.190 0.537 0.871
O 0.342 0.257 0.151
Al has 6 O at 1.82–2.09 Å; Zn has 3 or 5 O at 1.86–2.21 Å (uncounted ones from 2.28); W has 5 or 6 O at 1.74–2.16 Å, not counting any longer bonds.
Volume 11.40 Å³/atom. Energy +0.9 meV/atom.

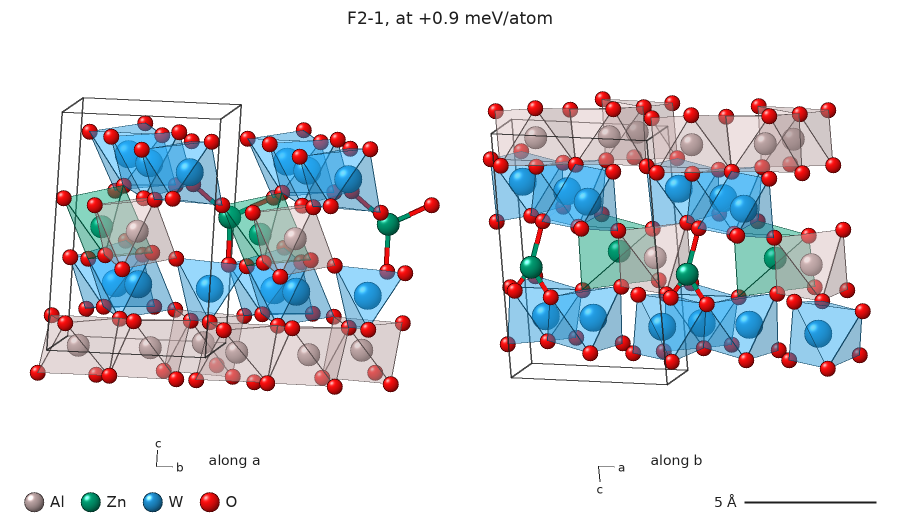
F2-1, at +0.9 meV/atom, seen along a (left) and along b (right), with its conventional cell outlined. Polyhedra are drawn round Al, Zn and W where four to nine neighbours enclose it.

The special quasirandom structure of F2, relaxed:
P1; a 7.288, b 7.407, c 9.364, α 81.0, β 81.2, γ 61.4
Al 0.639 0.282 0.507
Al 0.133 0.023 0.535
Al 0.272 0.894 0.017
Al 0.830 0.173 0.015
Zn 0.904 0.540 0.511
Zn 0.707 0.620 0.012
W 0.076 0.281 0.243
W 0.479 0.512 0.771
W 0.572 0.957 0.261
W 0.391 0.459 0.252
W 0.167 0.320 0.778
W 0.974 0.824 0.770
O 0.239 0.691 0.146
O 0.320 0.095 0.885
O 0.754 0.838 0.879
O 0.462 0.694 0.890
O 0.065 0.109 0.121
O 0.765 0.988 0.133
O 0.419 0.336 0.658
O 0.285 0.018 0.370
O 0.566 0.164 0.378
O 0.991 0.614 0.666
O 0.254 0.787 0.653
O 0.148 0.440 0.362
O 0.638 0.383 0.127
O 0.921 0.514 0.149
O 0.487 0.849 0.129
O 0.040 0.953 0.906
O 0.629 0.285 0.882
O 0.925 0.372 0.895
O 0.470 0.530 0.395
O 0.715 0.749 0.381
O 0.868 0.034 0.620
O 0.124 0.219 0.630
O 0.902 0.252 0.405
O 0.676 0.473 0.618
O 0.198 0.542 0.864
O 0.350 0.247 0.159
Al has 4 or 6 O at 1.76–2.07 Å (uncounted ones from 2.11); Zn has 4 or 6 O at 1.91–2.14 Å; W has 6 O at 1.73–2.19 Å.
Volume 11.49 Å³/atom. Energy +26.0 meV/atom.

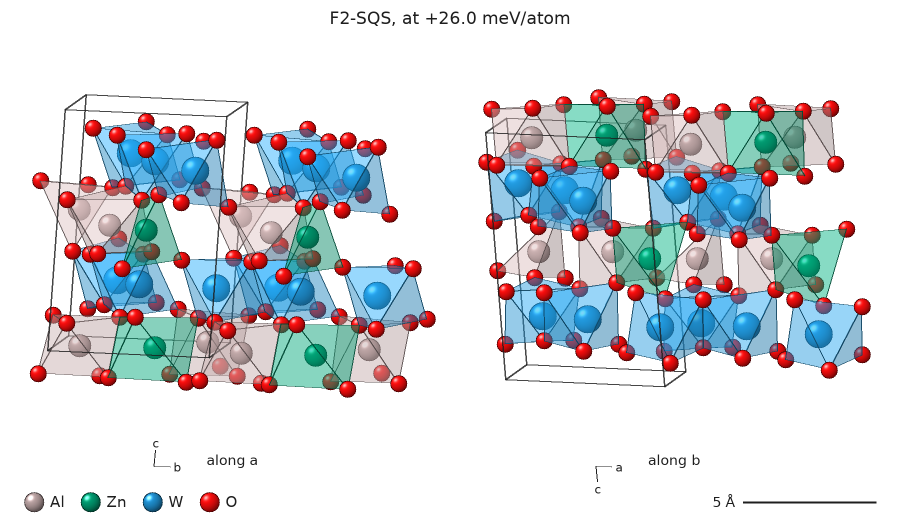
F2-SQS, at +26.0 meV/atom, seen along a (left) and along b (right), with its conventional cell outlined. Polyhedra are drawn round Al, Zn and W.

## Framework F3

Framework F3 was taken from state S3. In its cell of 38 atoms, Al and Zn share sites, which gives 15 arrangements. With the shared sites taken as alike it has space group P1, and 1 symmetry operations map the cell on itself. Symmetry leaves 15 distinct ones, and all were relaxed.

At 300 K, kT = 0.02585 eV. For F3, the 10 largest terms g exp(−ΔE/kT), with ΔE in eV for the cell of 38 atoms above its lowest ordering, and g the number of arrangements that an ordering stands for:
1 × exp(−0.0000/0.02585) = 1
1 × exp(−0.1002/0.02585) = 0.0207
1 × exp(−0.4020/0.02585) = 1.762e-07
1 × exp(−0.4101/0.02585) = 1.292e-07
1 × exp(−0.4319/0.02585) = 5.55e-08
1 × exp(−0.4754/0.02585) = 1.033e-08
1 × exp(−0.4904/0.02585) = 5.778e-09
1 × exp(−0.6521/0.02585) = 1.111e-11
1 × exp(−0.6964/0.02585) = 2.004e-12
1 × exp(−0.7001/0.02585) = 1.732e-12
The other 5 orderings add 1.279e-12.
Z = 1.021, so F = −kT ln Z = -0.0005 eV for the cell, or -0.01 meV/atom. The mean ΔE is 0.0020 eV, so S = ln Z + ⟨ΔE⟩/kT = 0.020 + 0.079 = 0.099 k for the cell, against ln 15 = 2.708 k for a random arrangement.

The lowest ordering of F3:
P1; a 7.309, b 7.365, c 9.848, α 100.3, β 97.6, γ 118.8
Al 0.985 0.240 0.017
Al 0.707 0.800 0.020
Al 0.166 0.977 0.042
Al 0.272 0.663 0.011
Zn 0.763 0.900 0.519
Zn 0.210 0.559 0.513
W 0.984 0.659 0.257
W 0.982 0.784 0.753
W 0.490 0.484 0.250
W 0.659 0.166 0.263
W 0.324 0.310 0.779
W 0.500 0.991 0.786
O 0.796 0.091 0.126
O 0.170 0.376 0.906
O 0.754 0.205 0.890
O 0.064 0.704 0.914
O 0.949 0.819 0.138
O 0.226 0.245 0.132
O 0.014 0.013 0.679
O 0.790 0.707 0.360
O 0.517 0.290 0.350
O 0.435 0.155 0.682
O 0.170 0.738 0.668
O 0.940 0.433 0.358
O 0.379 0.949 0.136
O 0.082 0.524 0.122
O 0.509 0.661 0.125
O 0.469 0.807 0.908
O 0.915 0.948 0.924
O 0.578 0.526 0.887
O 0.696 0.043 0.390
O 0.394 0.581 0.382
O 0.563 0.864 0.644
O 0.257 0.400 0.638
O 0.218 0.842 0.384
O 0.737 0.581 0.647
O 0.304 0.076 0.891
O 0.671 0.392 0.152
Al has 6 O at 1.82–1.97 Å; Zn has 4 O at 1.94–2.02 Å; W has 5 or 6 O at 1.70–2.19 Å, not counting any longer bonds.
Volume 11.63 Å³/atom. Energy +1.1 meV/atom.

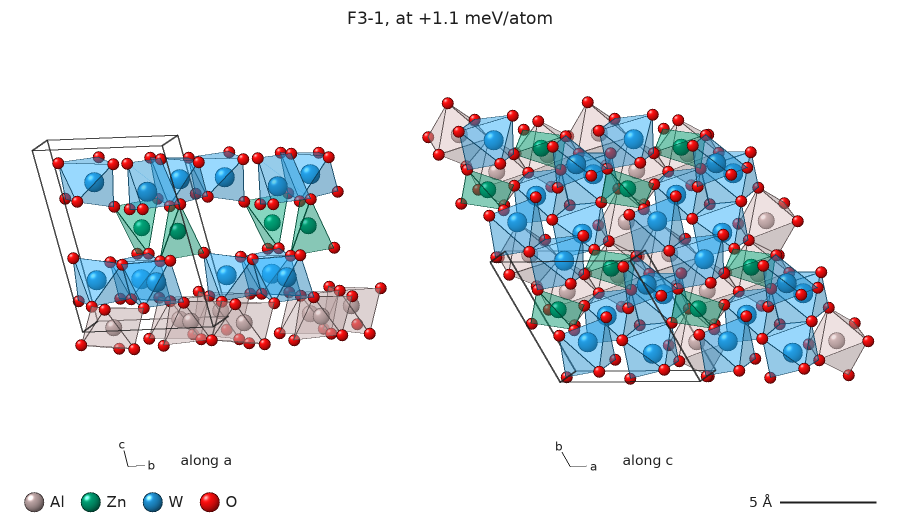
F3-1, at +1.1 meV/atom, seen along a (left) and along c (right), with its conventional cell outlined. Polyhedra are drawn round Al, Zn and W.

The special quasirandom structure of F3, relaxed:
P1; a 7.326, b 7.439, c 9.643, α 99.4, β 98.8, γ 118.5
Al 0.729 0.843 0.513
Al 0.977 0.234 0.019
Al 0.707 0.800 0.018
Al 0.165 0.975 0.044
Zn 0.226 0.576 0.507
Zn 0.266 0.655 0.005
W 0.987 0.653 0.260
W 0.985 0.795 0.746
W 0.495 0.470 0.247
W 0.668 0.157 0.277
W 0.315 0.313 0.775
W 0.502 0.002 0.782
O 0.796 0.085 0.132
O 0.155 0.349 0.899
O 0.750 0.217 0.891
O 0.044 0.706 0.907
O 0.955 0.817 0.141
O 0.225 0.243 0.142
O 0.995 0.011 0.657
O 0.807 0.708 0.372
O 0.535 0.292 0.363
O 0.424 0.160 0.675
O 0.168 0.746 0.660
O 0.940 0.419 0.364
O 0.391 0.968 0.147
O 0.068 0.506 0.130
O 0.527 0.655 0.132
O 0.482 0.822 0.900
O 0.914 0.954 0.925
O 0.570 0.527 0.884
O 0.706 0.021 0.402
O 0.450 0.609 0.401
O 0.579 0.892 0.638
O 0.252 0.410 0.633
O 0.228 0.822 0.389
O 0.728 0.621 0.631
O 0.294 0.072 0.886
O 0.671 0.392 0.156
Al has 6 O at 1.83–2.15 Å; Zn has 4 or 6 O at 1.92–2.16 Å; W has 6 O at 1.72–2.27 Å.
Volume 11.56 Å³/atom. Energy +18.2 meV/atom.

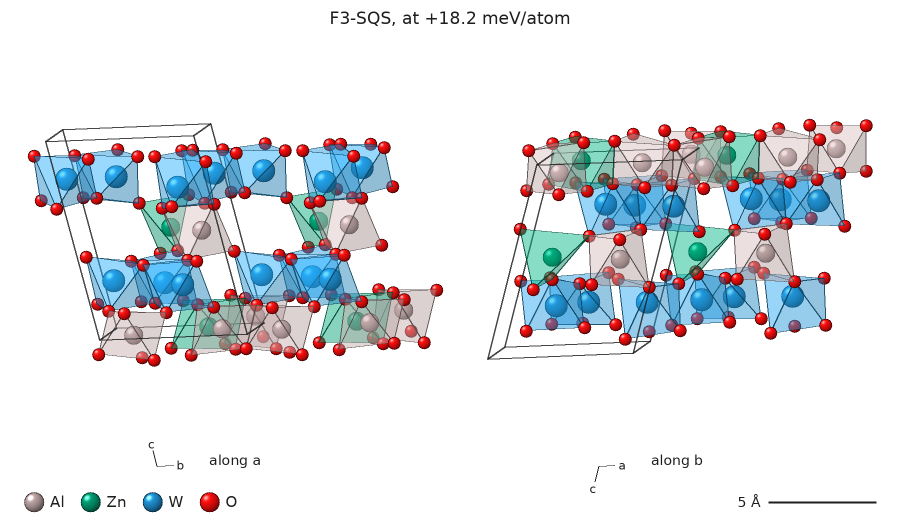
F3-SQS, at +18.2 meV/atom, seen along a (left) and along b (right), with its conventional cell outlined. Polyhedra are drawn round Al, Zn and W.

## Competing phases

100 phases of these elements were relaxed in the same potential. They are known or predicted structures, some with an element swapped. The lowest mixture of them with the composition Al2ZnW3O13, by shares of the atoms, with formation energies in eV per atom:
0.6316 of WO3 (P-1), -2.1690
0.3684 of Al2ZnO4 (Fd-3m), -3.0468
The mixture's formation energy is -2.4924 and that of the lowest state of Al2ZnW3O13 is -2.4286 eV per atom, so the crystal lies 63.7 meV/atom above the mixture at 0 K, without zero-point energy. At 0 K in this potential, Al2ZnW3O13 is unstable against decomposition into WO3 and Al2ZnO4. A competing phase that the list lacks would raise that height.

Other phases, with the space group that each started in, its formation energy in eV per atom and its height in meV per atom above that mixture's plane, which isn't unique, as the mixture has fewer phases than elements:
ZnWO4 (P2/c) -2.107, 0
AlWO4 (C2/m) -2.691, 0
WO3 (Pbcn) -2.169, 0
W9O26 (P2/c) -2.161, +1
WO3 (P-421m) -2.167, +2
WO3 (P4/ncc) -2.167, +2
W8O23 (P2/c) -2.158, +3
W17O47 (P2/m) -2.150, +4
W18O49 (P2/m) -2.145, +5
W10O29 (P2/m) -2.154, +8
Al2O3 (R-3c) -3.459, +13
W8O21 (Pbam) -2.123, +20
W3O8 (Pbam) -2.113, +34
Al2WO6 (P42/mnm) -2.856, +37
Al2O3 (C2/m) -3.433, +40
Al2W3O12 (Pbcn) -2.511, +41
Al2O3 (Pna21) -3.430, +42
Al10ZnO16 (R3m) -3.319, +43
AlWO4 (Cmmm) -2.642, +49
W3O8 (Cmmm) -2.096, +51
ZnWO4 (C2/c) -2.050, +57
WO2 (Pnma) -2.017, +69
WO2 (P21/c) -2.001, +86
ZnWO4 (Cmcm) -2.021, +86
Zn3W2O9 (P21/m) -1.990, +99
W2O5 (Cmmm) -2.023, +111
Al24Zn3O40 (Cm) -3.184, +139
AlW3O8 (P-1) -2.243, +146
ZnW2O6 (Pmn21) -1.931, +170
WO2 (P42/mnm) -1.912, +175
ZnO (P63mc) -1.772, +211
ZnO (F-43m) -1.757, +226
ZnO (P42/mnm) -1.739, +244
Al5O8 (P63mc) -3.167, +264
ZnO (P63/mmc) -1.716, +267
W (Im-3m) 0.000, +1427
Zn (P63/mmc) 0.000, +1550
Zn (R-3m) 0.007, +1557
W (Pm-3n) 0.142, +1569
Zn (Fm-3m) 0.026, +1576
Zn6W (Fm-3m) 0.045, +1577
Zn7W (Fm-3m) 0.049, +1584
W (P1) 0.303, +1731
W (Fm-3m) 0.508, +1936
AlZn8 (I4/mmm) 0.033, +1973
AlZn7 (I4/mmm) 0.035, +2023
AlZn5 (P4/mmm) 0.032, +2166
Al3Zn13 (Amm2) 0.047, +2254
AlZn4 (R-3m) 0.028, +2279
AlW3 (Pm-3n) -0.053, +2282
Al2Zn7 (P-31m) 0.034, +2363
O2 (C2/m) 0.000, +2416
O2 (C2/m) 0.000, +2417
O2 (P41212) 0.001, +2417
AlZn3 (C2/m) 0.038, +2464
Al3Zn7 (C2/m) 0.043, +2645
AlZn2 (I41/amd) 0.044, +2762
Al3Zn5 (Cmmm) 0.045, +2910
Al2Zn3 (R-3m) 0.030, +2982
Al3Zn4 (P-1) 0.047, +3100
Al2ZnW (I4/mmm) -0.128, +3144
Al4Zn5 (I4/mmm) 0.039, +3148
AlW (P4/nmm) -0.094, +3148
AlZn (R-3m) 0.025, +3328
AlZn (P4/mmm) 0.049, +3352
Al5Zn4 (I4/mmm) 0.040, +3538
Al7Zn5 (Pmm2) 0.035, +3630
Al3Zn2 (P-3m1) 0.048, +3702
Al2W (Cmcm) -0.114, +3732
Al5Zn3 (P4/mmm) 0.018, +3760
Al8W3 (C2/m) -0.175, +3891
Al2Zn (P-3m1) 0.026, +3914
Al2Zn (I41/amd) 0.043, +3930
Al11W4 (P-1) -0.140, +3948
Al3W (C2/m) -0.176, +3972
Al7Zn3 (C2/m) 0.041, +4045
Al3W (I4/mmm) -0.102, +4047
Al4W (Cm) -0.161, +4169
Al3Zn (R-3m) 0.020, +4199
Al17W4 (C2/c) -0.165, +4200
Al3Zn (I4/mmm) 0.039, +4218
Al3Zn (Pm-3m) 0.040, +4219
Al5W (P6322) -0.164, +4287
Al5W (R-3c) -0.151, +4301
Al7Zn2 (P-31m) 0.027, +4304
Al4Zn (R-3m) 0.016, +4370
Al13Zn3 (Amm2) 0.026, +4425
Al5Zn (P4/mmm) 0.017, +4489
Al7Zn (Fm-3m) 0.019, +4637
Al8Zn (I4/mmm) 0.018, +4684
Al12W (Im-3) -0.079, +4698
Al (Fm-3m) 0.000, +5056
Al (P63/mmc) 0.014, +5070
Al (P63/mmc) 0.035, +5091
Al (Im-3m) 0.105, +5161

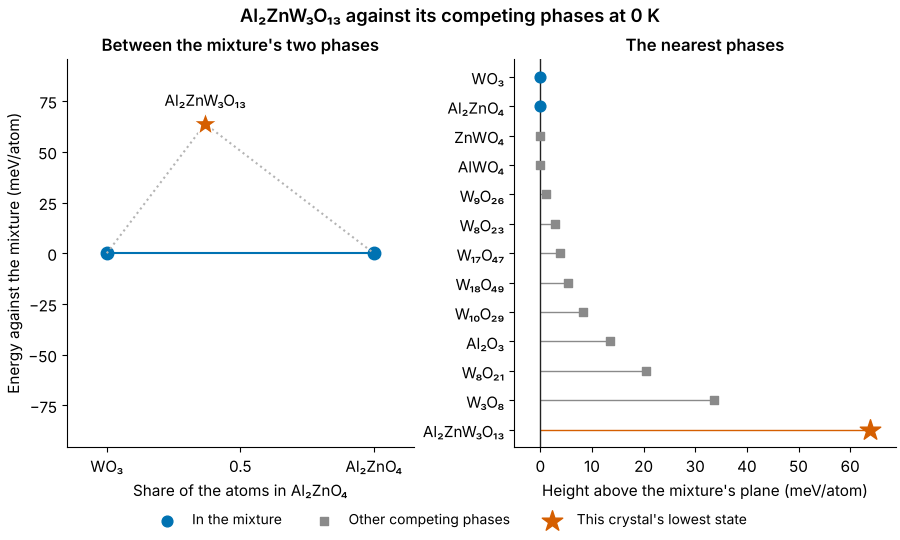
At 0 K the lowest state of Al2ZnW3O13 lies 63.7 meV/atom above the lowest mixture of the competing phases that were tried, which by shares of the atoms is 63% WO3 and 37% Al2ZnO4. On the right, the lowest form of each nearby phase is set against a plane through the mixture's energies. With fewer phases than elements that plane isn't unique, so the other phases' heights depend on its choice.

## The polymorphs against temperature

A polymorph is one ordered structure, or one framework with all its orderings, and states of nearly the same structure count as one. Its free energy is its static energy, with the free energy of its own orderings if it has any, plus harmonic vibrations, which for a framework are interpolated between those of up to three orderings. The symmetry copies of a framework's lowest ordering don't count as entropy in it, though some may remain where its symmetry wasn't found. Polymorphs don't mix: at each temperature the crystal takes the one of lowest free energy. The harmonic estimate flatters floppy frameworks, above all when hot, and knows nothing of melting. Orderings are worked out for only a few frameworks at most, so any other polymorph has no entropy of mixing, and its free energy is an upper bound.

The polymorphs in order of free energy at 300 K, with the space group (at a tolerance of its own, so it can differ from the other tables') and the volume in Å³/atom of the lowest state, and the energy in meV per atom above the products: static, and then the free energy at 100, 300, 600 and 900 K:
F1, P1, 11.50: +63.8; +63.9, +62.7, +60.9, +59.0 (orderings of one framework)
F3, P1, 11.63: +64.8; +64.1, +63.5, +62.4, +61.0 (orderings of one framework)
S4, P1, 11.64: +65.0; +64.1, +63.6, +62.6, +61.5
F2, P1, 11.40: +64.7; +64.2, +64.0, +63.6, +63.0 (orderings of one framework)
S5, P-1, 11.77: +67.2; +65.7, +64.5, +62.1, +59.5
S13, P1, 11.93: +68.4; +67.8, +65.7, +62.4, +59.1
S12, P1, 11.49: +68.2; +67.8, +67.8, +68.0, +68.0
S19, P1, 11.53: +70.5; +70.3, +70.0, +69.6, +69.2
S22, P1, 11.65: +71.3; +70.8, +70.4, +69.9, +69.4
S27, P1, 11.52: +72.2; +72.1, +70.7, +68.6, +66.6
S29, P1, 11.62: +72.3; +71.7, +71.0, +70.0, +69.0
S58, P1, 11.96: +75.9; +74.8, +72.0, +67.6, +63.1
S41, P1, 11.57: +74.2; +73.9, +72.2, +69.5, +67.0
S39, P1, 11.63: +74.1; +74.1, +72.5, +70.2, +68.0
S72, P1, 11.94: +77.2; +75.7, +72.7, +67.7, +62.8
S50, P-1, 11.76: +75.2; +73.9, +72.8, +70.7, +68.5
S88, P1, 11.99: +78.0; +76.5, +73.5, +68.6, +63.7
S202, Pc, 16.04: +89.0; +85.5, +78.7, +67.4, +56.2 (soft modes, so its free energy is rough)
S212, P1, 15.56: +90.1; +86.8, +80.3, +69.3, +58.5 (soft modes, so its free energy is rough)
S244, P1, 16.09: +92.0; +88.7, +81.6, +70.0, +58.5 (its lowest state is S243; soft modes, so its free energy is rough)
S162, P1, 13.51: +85.5; +84.9, +81.9, +77.3, +72.9

Would Al2ZnW3O13 split into other compounds? At each temperature in K, its lowest polymorph, that polymorph's free energy in meV per atom above the products', so that it splits where this is positive, and the reaction:
0 (static): S1, +63.7; Al2ZnW3O13 → 3 WO3 + Al2ZnO4
100: F1, +63.9; Al2ZnW3O13 → Al2ZnO4 + 3 WO3
200: F1, +63.3; Al2ZnW3O13 → Al2ZnO4 + 3 WO3
300: F1, +62.7; Al2ZnW3O13 → Al2ZnO4 + 3 WO3
450: F1, +61.8; Al2ZnW3O13 → Al2ZnO4 + 3 WO3
600: F1, +60.9; Al2ZnW3O13 → Al2ZnO4 + 3 WO3
750: F1, +60.0; Al2ZnW3O13 → Al2ZnO4 + 3 WO3
900: S202, +56.2; Al2ZnW3O13 → Al2ZnO4 + 3 WO3

In this potential, at 100, 200, 300, 450, 600, 750 and 900 K Al2ZnW3O13 is unstable, and would split into Al2ZnO4 and WO3. The products are the lowest mixture of the competing phases at each temperature, as ordered harmonic solids or ideal gases at 1 bar. There are no liquids, so a temperature at which a gas appears is rough. They form no solid solutions, which flatters a hot crystal. Nothing here says how fast it would split.

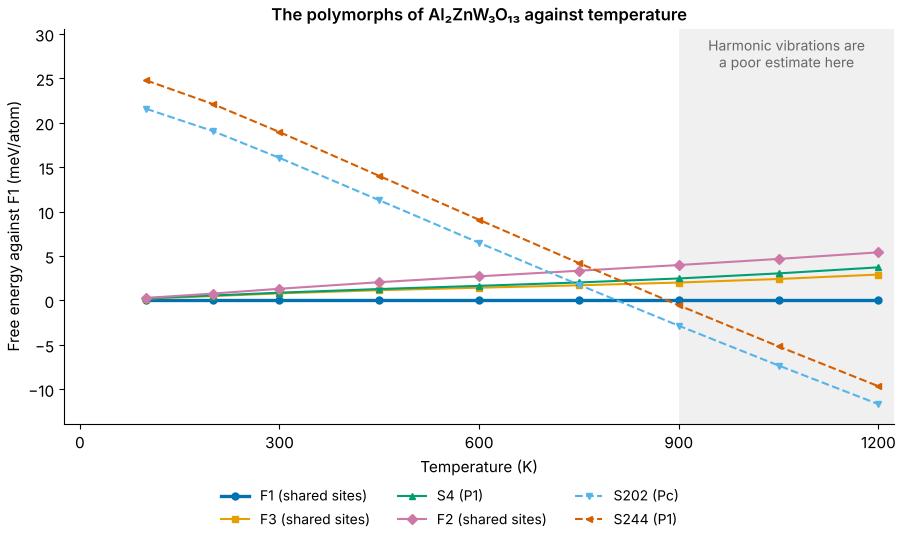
The free energies of the 6 polymorphs that come nearest to the lowest at some temperature up to 900 K, each with harmonic vibrations and any orderings of its own. The lowest is F1 from 100 to 750 K and S202 at 900 K. The next is F3 at 300 K, 0.8 meV/atom higher, and S244 at 900 K, 2.3 meV/atom higher. Dashed lines are rough: S202 and S244 owe much to soft modes, where the harmonic estimate is poor.

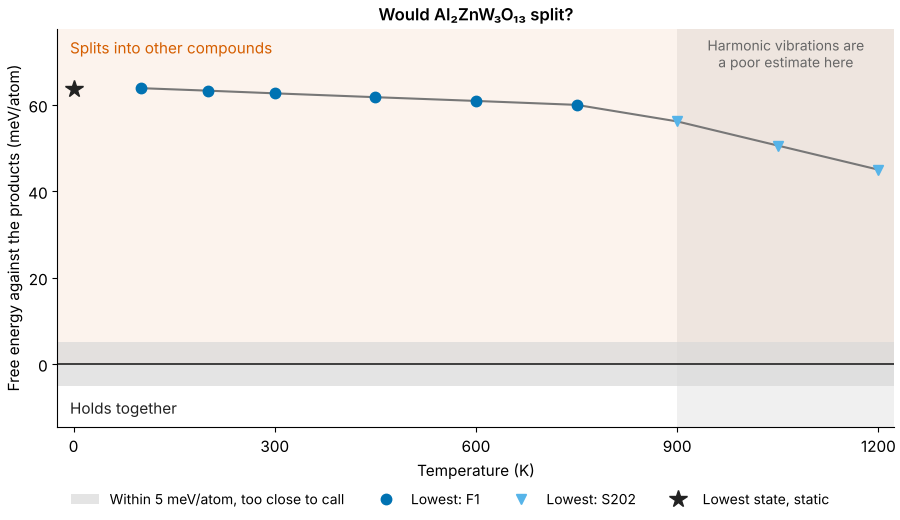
The free energy of the lowest polymorph against the lowest products at each temperature, in the learned potential with harmonic vibrations on both sides. It lies at +62.7 meV/atom at 300 K and +56.2 at 900 K. S202 owes much to soft modes, where the harmonic estimate is poor. The products are Al2ZnO4 and WO3 at 300 K, and the same at 900 K. They form no solid solutions, and nothing is allowed to melt.
